# X-ray absorption at the K edges: Tb2H5Cl, polymorph S1

The nominal charges in Tb2H5Cl are Tb +3, H -1 and Cl -1.

At a K edge an X-ray lifts a 1s electron into the empty states that have p character at the same atom. The edge's place follows the atom's charge, and its shape the neighbours' arrangement, so it is a fingerprint of the site that needs no long-range order. An electron-loss spectrum at small angles has the same shape.

The hole pulls those states down, so it is put in. For each absorbing site a supercell is converged in r²SCAN at a cutoff of 450 eV, with the atoms held and one electron taken from that atom's 1s shell. With that density held, many more bands are found on a mesh at least as fine, and VASP sums the dipole transitions into the imaginary permittivity ε₂. It prints that multiplied by the factor CH_AMPLIFICATION, and the cross-section is σ = ωε₂V/c, with V the supercell's volume.

A transition's energy is the cost of making the hole, plus the empty level's own energy, which in a metal is counted from the Fermi level. That holds a constant of the absorber's PAW file, so only differences between crystals have meaning. The absorbing atom can have a fuller PAW file than the others, with its hole or without, so one supercell's energy and count of electrons can differ from one absorbing element to the next. The holes are made on sites that are picked to differ in the ground state's core levels and in neighbours, and each stands for the sites that are most like it in both. Quadrupole transitions, spin–orbit coupling, vibrations, multiplets and the hole's lifetime are left out.

Polymorph S1 has the space group P1 and 48 atoms in its cell. Taken as metals: TbH3. The 4f shell of Tb is frozen in the core, without spin.

For reference, TbH3 and TbH2Cl are relaxed in the same way and put through the same calculation. They made up the lowest mixture of competing phases at 0 K in the learned potential of the structure search. DFT may favour another mixture, so a sample that split could hold other phases, with other spectra.

## Tb2H5Cl, polymorph S1

Within 0.02 Å its space group is P1, and its cell of 48 atoms has these vectors in Å, which fix x, y and z: a₁ = (6.3850, 0.0001, -0.0008); a₂ = (3.1926, 5.5298, 0.0004); a₃ = (1.0719, 1.8481, 16.3644). Each atom's number in VASP's tables for this cell (a supercell has its own), its site and its fractional coordinates are:

```
  1 H1    0.49987 0.46626 0.60168
  2 H2    0.84666 0.45914 0.53656
  3 H3    0.83584 0.59419 0.26130
  4 H4    0.83334 0.87584 0.37380
  5 H5    0.48348 0.88514 0.33500
  6 H6    0.53447 0.84293 0.46283
  7 H7    0.48480 0.76373 0.73823
  8 H8    0.83338 0.93272 0.20386
  9 H9    0.82466 0.46765 0.66474
 10 H10   0.49979 0.40579 0.78256
 11 H11   0.16653 0.12690 0.61962
 12 H12   0.47107 0.17022 0.53656
 13 H13   0.51408 0.23025 0.26129
 14 H14   0.49999 0.52797 0.41724
 15 H15   0.18691 0.53904 0.33500
 16 H16   0.13520 0.54720 0.46284
 17 H17   0.17178 0.40576 0.73824
 18 H18   0.50005 0.59324 0.22224
 19 H19   0.52242 0.09774 0.66474
 20 H20   0.16644 0.06887 0.79331
 21 H21   0.83321 0.80721 0.57873
 22 H22   0.18202 0.83484 0.53655
 23 H23   0.15024 0.91592 0.26126
 24 H24   0.16667 0.19508 0.41588
 25 H25   0.82966 0.24239 0.33501
 26 H26   0.83023 0.14788 0.46286
 27 H27   0.84278 0.09247 0.73829
 28 H28   0.16671 0.26055 0.22034
 29 H29   0.15247 0.76996 0.66474
 30 H30   0.83313 0.74061 0.77803
 31 Cl1   0.83284 0.63086 0.09115
 32 Cl2   0.50529 0.69296 0.90863
 33 Cl3   0.49381 0.31063 0.09111
 34 Cl4   0.16485 0.36910 0.90865
 35 Cl5   0.17355 0.96997 0.09098
 36 Cl6   0.82911 0.02862 0.90884
 37 Tb1   0.50037 0.80184 0.60064
 38 Tb2   0.50232 0.93432 0.19959
 39 Tb3   0.83481 0.39811 0.80011
 40 Tb4   0.83270 0.53806 0.39880
 41 Tb5   0.16412 0.46707 0.60065
 42 Tb6   0.16425 0.60312 0.19959
 43 Tb7   0.49800 0.06668 0.80011
 44 Tb8   0.50388 0.19753 0.39880
 45 Tb9   0.83509 0.13081 0.60066
 46 Tb10  0.83355 0.26501 0.19960
 47 Tb11  0.16655 0.73494 0.80011
 48 Tb12  0.16340 0.86687 0.39881
```

| Site | Atoms in the cell | Neighbours (within 1.2 times either atom's nearest, as they are or scaled by covalent radii, with no atom but hydrogen between; a cation among anions lists only those) |
| --- | --- | --- |
| H1 | 1 | 3 Tb at 2.14 Å; 6 H at 2.38–2.38 Å |
| H2 | 1 | 7 H at 2.12–2.51 Å; 4 Tb at 2.26–2.50 Å |
| H3 | 1 | 6 H at 2.24–2.47 Å; 4 Tb at 2.25–2.46 Å; 1 Cl at 2.79 Å |
| H4 | 1 | 3 Tb at 2.14 Å; 6 H at 2.33–2.41 Å |
| H5 | 1 | 7 H at 2.12–2.47 Å; 4 Tb at 2.22–2.43 Å |
| H6 | 1 | 7 H at 2.12–2.51 Å; 4 Tb at 2.26–2.58 Å |
| H7 | 1 | 6 H at 2.24–2.49 Å; 4 Tb at 2.25–2.44 Å; 1 Cl at 2.79 Å |
| H8 | 1 | 3 Tb at 2.11 Å; 3 H at 2.24 Å; 3 Cl at 2.85 Å |
| H9 | 1 | 7 H at 2.12–2.49 Å; 4 Tb at 2.22–2.49 Å |
| H10 | 1 | 3 Tb at 2.15 Å; 3 H at 2.26 Å; 3 Cl at 2.96 Å |
| H11 | 1 | 3 Tb at 2.15 Å; 6 H at 2.35–2.41 Å |
| H12 | 1 | 7 H at 2.12–2.51 Å; 4 Tb at 2.26–2.50 Å |
| H13 | 1 | 6 H at 2.24–2.47 Å; 4 Tb at 2.25–2.46 Å; 1 Cl at 2.79 Å |
| H14 | 1 | 3 Tb at 2.16 Å; 6 H at 2.35–2.46 Å |
| H15 | 1 | 7 H at 2.12–2.47 Å; 4 Tb at 2.22–2.43 Å |
| H16 | 1 | 7 H at 2.12–2.51 Å; 4 Tb at 2.26–2.58 Å |
| H17 | 1 | 6 H at 2.24–2.49 Å; 4 Tb at 2.25–2.44 Å; 1 Cl at 2.79 Å |
| H18 | 1 | 3 Tb at 2.17 Å; 3 H at 2.28 Å; 3 Cl at 3.01 Å |
| H19 | 1 | 7 H at 2.12–2.49 Å; 4 Tb at 2.22–2.49 Å |
| H20 | 1 | 3 Tb at 2.12 Å; 3 H at 2.24 Å; 3 Cl at 2.87 Å |
| H21 | 1 | 3 Tb at 2.15 Å; 6 H at 2.37–2.46 Å |
| H22 | 1 | 7 H at 2.12–2.51 Å; 4 Tb at 2.26–2.50 Å |
| H23 | 1 | 6 H at 2.24–2.47 Å; 4 Tb at 2.25–2.46 Å; 1 Cl at 2.79 Å |
| H24 | 1 | 3 Tb at 2.16 Å; 6 H at 2.38–2.47 Å |
| H25 | 1 | 7 H at 2.12–2.47 Å; 4 Tb at 2.22–2.43 Å |
| H26 | 1 | 7 H at 2.12–2.51 Å; 4 Tb at 2.26–2.58 Å |
| H27 | 1 | 6 H at 2.24–2.49 Å; 4 Tb at 2.25–2.44 Å; 1 Cl at 2.79 Å |
| H28 | 1 | 3 Tb at 2.16 Å; 3 H at 2.27 Å; 3 Cl at 2.99 Å |
| H29 | 1 | 7 H at 2.12–2.49 Å; 4 Tb at 2.22–2.49 Å |
| H30 | 1 | 3 Tb at 2.16 Å; 3 H at 2.29 Å; 3 Cl at 3.00 Å |
| Cl1 | 1 | 3 Tb at 2.75–2.78 Å; 4 H at 2.79–3.01 Å |
| Cl2 | 1 | 3 Tb at 2.76–2.78 Å; 4 H at 2.79–3.00 Å |
| Cl3 | 1 | 3 Tb at 2.75–2.78 Å; 4 H at 2.79–3.01 Å |
| Cl4 | 1 | 3 Tb at 2.76–2.79 Å; 4 H at 2.79–3.00 Å |
| Cl5 | 1 | 3 Tb at 2.75–2.78 Å; 4 H at 2.79–3.01 Å |
| Cl6 | 1 | 3 Tb at 2.76–2.79 Å; 4 H at 2.79–3.00 Å |
| Tb1 | 1 | 11 H at 2.14–2.50 Å |
| Tb2 | 1 | 7 H at 2.11–2.46 Å; 3 Cl at 2.75–2.78 Å |
| Tb3 | 1 | 7 H at 2.12–2.44 Å; 3 Cl at 2.76–2.79 Å |
| Tb4 | 1 | 11 H at 2.14–2.58 Å |
| Tb5 | 1 | 11 H at 2.14–2.50 Å |
| Tb6 | 1 | 7 H at 2.11–2.46 Å; 3 Cl at 2.75–2.78 Å |
| Tb7 | 1 | 7 H at 2.12–2.44 Å; 3 Cl at 2.76–2.79 Å |
| Tb8 | 1 | 11 H at 2.14–2.58 Å |
| Tb9 | 1 | 11 H at 2.14–2.50 Å |
| Tb10 | 1 | 7 H at 2.11–2.46 Å; 3 Cl at 2.75–2.78 Å |
| Tb11 | 1 | 7 H at 2.12–2.44 Å; 3 Cl at 2.76–2.78 Å |
| Tb12 | 1 | 11 H at 2.14–2.58 Å |

Its holes are made in a supercell of 144 atoms, in which a hole's images lie at least 11.1 Å away. The electron leaves the cell, whose charge a uniform background cancels.

With this electronic permittivity, from r²SCAN for independent particles, the images' energy is 0.267 eV.

```
  frequency dependent      REAL DIELECTRIC FUNCTION (independent particle, no local field effects) density-density
     E(ev)        X           Y           Z
  ------------------------------------------------
    0.000000    5.993448    5.993814    5.189293
```

Only the diagonal is shown and used.

A hole in Cl1's 1s shell, on a 3×3×2 mesh. The settings with the hole are below, and then the last cycles without it and with it.

```
ENCUT = 450
LREAL = Auto
NBANDS = 292
ISMEAR = 0
SIGMA = 0.03
METAGGA = R2SCAN
ICORELEVEL = 2
CLNT = 2
CLN = 1
CLL = 0
CLZ = 1
NELECT = 540.0

       N       E                     dE             d eps       ncg     rms          rms(c)
DAV:   7    -0.169711013583E+04   -0.79970E-04   -0.22171E-03  5380   0.890E-02    0.678E-02
DAV:   8    -0.169711010952E+04    0.26313E-04   -0.20059E-04  3400   0.291E-02
   1 F= -.16971101E+04 E0= -.16971101E+04  d E =-.136296E-11
the core state eigenenergies are
  91-  1s  -2776.0121  2s   -254.0627  2p   -192.9507

       N       E                     dE             d eps       ncg     rms          rms(c)
DAV:  16    -0.167183502247E+04    0.16219E-03   -0.71843E-04  5420   0.679E-02    0.148E-01
DAV:  17    -0.167183498246E+04    0.40017E-04   -0.31838E-04  3820   0.449E-02
   1 F= -.16718350E+04 E0= -.16718350E+04  d E =-.648943E-13
```

The transitions use 1260 bands on a 3×3×2 mesh, and are amplified 300000 times. These are VASP's rows round the strongest, with the energy in eV on its own scale and ε₂ along xx, yy and zz, cut of the off-diagonal columns, which aren't used:

```
   2757.080034183742      0.219449224700      0.164775095710      0.322395915705
   2757.102902625832      0.220721981236      0.149921417330      0.359683187774
   2757.125771067922      0.194299988658      0.136282918299      0.334659104366
   2757.148639510013      0.172840493638      0.164941669678      0.252024478219
   2757.171507952103      0.212790650580      0.257834706196      0.173821936075
   2757.194376394193      0.322611084125      0.373809464806      0.151154377733
   2757.217244836283      0.429610241202      0.434748776804      0.169581365617
   2757.240113278373      0.441768492534      0.402104315882      0.181362921742
   2757.262981720463      0.354127776396      0.308411373090      0.165499634060
   2757.285850162554      0.262933633491      0.227177837559      0.143502616331
   2757.308718604644      0.245770550129      0.207131446201      0.139259077257
   2757.331587046734      0.272361042626      0.232706425238      0.143860288851
   2757.354455488824      0.266382655638      0.262148025994      0.134163953705
```

In the strongest row the mean of xx, yy and zz is 0.345, so before any further broadening σ = 2757.2 eV × (0.345/300000) × 1733 Å³/(ħc = 1973.3 eV Å) = 0.278 Mb, as 1 Å² is 100 Mb. The table's scale differs from the bands' by a constant, and on theirs that row is at 6.00 eV.

With the PAW file's arbitrary constant, the hole changes the energy by (-1671.835) − (-1697.110) = 25.275 eV, and the lowest empty level is at 3.479 eV. So on the scale with that constant, which isn't the photon's energy, the transitions begin at 28.754 eV. This site stands for Cl1, Cl2, Cl3, Cl4, Cl5, Cl6.

## TbH3, a competing phase

Within 0.02 Å its space group is P63cm, and its cell of 24 atoms has these vectors in Å, which fix x, y and z: a₁ = (6.3413, 0.0000, 0.0000); a₂ = (-3.1707, 5.4917, 0.0000); a₃ = (0.0000, 0.0000, 6.6231). Each atom's number in VASP's tables for this cell (a supercell has its own), its site and its fractional coordinates are:

```
  1 H1    0.35694 0.00000 0.58820
  2 H1    0.00000 0.35694 0.58820
  3 H1    0.64306 0.64306 0.58820
  4 H2    0.00000 0.00000 0.68121
  5 H3    0.66667 0.33333 0.79440
  6 H3    0.33333 0.66667 0.79440
  7 H4    0.69936 0.69935 0.90675
  8 H4    0.30065 0.00000 0.90675
  9 H4    0.00000 0.30064 0.90675
 10 H1    0.35694 0.35694 0.08821
 11 H1    0.00000 0.64306 0.08821
 12 H1    0.64306 0.00000 0.08821
 13 H2    0.00000 0.00000 0.18121
 14 H3    0.66667 0.33333 0.29440
 15 H3    0.33333 0.66667 0.29440
 16 H4    0.69936 0.00000 0.40675
 17 H4    0.30065 0.30064 0.40675
 18 H4    0.00000 0.69935 0.40675
 19 Tb1   0.67052 0.00000 0.74708
 20 Tb1   0.00000 0.67052 0.74708
 21 Tb1   0.32948 0.32948 0.74708
 22 Tb1   0.32948 0.00000 0.24708
 23 Tb1   0.67052 0.67052 0.24708
 24 Tb1   0.00000 0.32948 0.24708
```

| Site | Atoms in the cell | Neighbours (within 1.2 times either atom's nearest, as they are or scaled by covalent radii, with no atom but hydrogen between; a cation among anions lists only those) |
| --- | --- | --- |
| H1 | 6 | 7 H at 2.14–2.48 Å; 4 Tb at 2.25–2.42 Å |
| H2 | 2 | 3 Tb at 2.13 Å; 6 H at 2.35–2.42 Å |
| H3 | 4 | 3 Tb at 2.15 Å; 6 H at 2.35–2.46 Å |
| H4 | 6 | 7 H at 2.14–2.48 Å; 4 Tb at 2.26–2.57 Å |
| Tb1 | 6 | 11 H at 2.13–2.57 Å |

Its holes are made in a supercell of 72 atoms, in which a hole's images lie at least 9.2 Å away. It has no gap, so the electron stays in the cell, at the Fermi level.

## TbH2Cl, a competing phase

Within 0.02 Å its space group is R-3m, and its cell of 8 atoms has these vectors in Å, which fix x, y and z: a₁ = (-1.8532, 3.2098, 0.0000); a₂ = (1.8532, 3.2098, 0.0000); a₃ = (0.0000, 2.1399, -9.7436). Each atom's number in VASP's tables for this cell (a supercell has its own), its site and its fractional coordinates are:

```
  1 H1    0.18708 0.18708 0.43876
  2 H1    0.81292 0.81292 0.56124
  3 H2    0.45223 0.45223 0.64330
  4 H2    0.54777 0.54777 0.35670
  5 Cl1   0.28243 0.28243 0.15270
  6 Cl1   0.71757 0.71757 0.84730
  7 Tb1   0.11134 0.11134 0.66598
  8 Tb1   0.88866 0.88866 0.33402
```

| Site | Atoms in the cell | Neighbours (within 1.2 times either atom's nearest, as they are or scaled by covalent radii, with no atom but hydrogen between; a cation among anions lists only those) |
| --- | --- | --- |
| H1 | 2 | 4 Tb at 2.21–2.37 Å; 6 H at 2.28–2.45 Å; 1 Cl at 2.79 Å |
| H2 | 2 | 3 Tb at 2.15 Å; 3 H at 2.28 Å; 3 Cl at 2.92 Å |
| Cl1 | 2 | 3 Tb at 2.77 Å; 4 H at 2.79–2.92 Å |
| Tb1 | 2 | 7 H at 2.15–2.37 Å; 3 Cl at 2.77 Å |

Its holes are made in a supercell of 56 atoms, in which a hole's images lie at least 9.8 Å away. The electron leaves the cell, whose charge a uniform background cancels.

With this electronic permittivity, from r²SCAN for independent particles, the images' energy is 0.436 eV.

```
  frequency dependent      REAL DIELECTRIC FUNCTION (independent particle, no local field effects) density-density
     E(ev)        X           Y           Z          XY          YZ          ZX
  --------------------------------------------------------------------------------------------------------------
    0.000000    5.390730    5.390730    4.369897    0.000000    0.000000   -0.000000
```

A hole in Cl1's 1s shell, on a 2×2×2 mesh. The settings with the hole are below, and then the last cycles without it and with it.

```
ENCUT = 450
LREAL = Auto
NBANDS = 135
ISMEAR = 0
SIGMA = 0.03
METAGGA = R2SCAN
ICORELEVEL = 2
CLNT = 2
CLN = 1
CLL = 0
CLZ = 1
NELECT = 252.0

       N       E                     dE             d eps       ncg     rms          rms(c)
DAV:   7    -0.697304147900E+03   -0.11780E-04   -0.63816E-04  1008   0.669E-02    0.691E-02
DAV:   8    -0.697304142695E+03    0.52055E-05   -0.15093E-04   760   0.300E-02
   1 F= -.69730414E+03 E0= -.69730414E+03  d E =-.252452E-18
the core state eigenenergies are
  29-  1s  -2775.9756  2s   -254.0243  2p   -192.9124

       N       E                     dE             d eps       ncg     rms          rms(c)
DAV:  17    -0.672210500178E+03    0.13586E-03   -0.45889E-04  1152   0.633E-02    0.643E-02
DAV:  18    -0.672210509382E+03   -0.92042E-05   -0.27862E-04   944   0.381E-02
   1 F= -.67221051E+03 E0= -.67221051E+03  d E =-.857177E-15
```

The transitions use 592 bands on a 3×3×3 mesh, and are amplified 300000 times. These are VASP's rows round the strongest, with the energy in eV on its own scale and ε₂ along xx, yy and zz, cut of the off-diagonal columns, which aren't used:

```
   2756.027270452404      0.001894367685      0.001894367685      0.017385197877
   2756.050165012331      0.010929243409      0.010929243409      0.086104633516
   2756.073059572258      0.046100617153      0.046100617152      0.296175385127
   2756.095954132185      0.142283427599      0.142283427598      0.720698512326
   2756.118848692113      0.317476540164      0.317476540163      1.264193523009
   2756.141743252040      0.507988629494      0.507988629493      1.639682614261
   2756.164637811967      0.597962657763      0.597962657762      1.651997424855
   2756.187532371895      0.577892007965      0.577892007964      1.397314354882
   2756.210426931822      0.562773017222      0.562773017221      1.043946409364
   2756.233321491749      0.616768630008      0.616768630007      0.681161608167
   2756.256216051676      0.703583678606      0.703583678604      0.425146754751
   2756.279110611603      0.764253907520      0.764253907518      0.378128607608
   2756.302005171531      0.753518395765      0.753518395764      0.522860300219
```

In the strongest row the mean of xx, yy and zz is 0.949, so before any further broadening σ = 2756.2 eV × (0.949/300000) × 811 Å³/(ħc = 1973.3 eV Å) = 0.359 Mb, as 1 Å² is 100 Mb. The table's scale differs from the bands' by a constant, and on theirs that row is at 4.95 eV.

With the PAW file's arbitrary constant, the hole changes the energy by (-672.211) − (-697.304) = 25.094 eV, and the lowest empty level is at 4.903 eV. So on the scale with that constant, which isn't the photon's energy, the transitions begin at 29.997 eV. This site stands for Cl1.

## The spectra

Each is the mean over directions and sites, broadened by a Gaussian of 0.7 eV and a Lorentzian of 0.4 eV. Energies are counted from where the reference's curve first reaches half its greatest height. Two crystals' maxima need not be the same features. So the reference's whole curve is moved, in steps of 0.01 eV up to 4 either way, and scaled, until it fits the other best by least squares, leaving out the last 4 eV. The misfit is the root mean square of what is left, as a share of the curve's own, and the shift is given only where that is under 15%. Transitions are kept up to 20 eV above the lowest empty level, or until bands run out, so an edge with weak low states ends soon after its main peak. A charged cell's images would raise a tightly bound final state by their energy and lower a free one by as much, so they aren't corrected for. The error bar is the largest of the difference between two crystals' image energies, the fit's own uncertainty, taken as half the range of shifts whose misfit is within a tenth of the best, and the spectra's step of 0.05 eV. Tb's edge in Tb2H5Cl wasn't calculated. In S1 these sites' edges stand in for their element's other sites: Cl1 (of 6 sites). Transitions were kept up to at most 20 eV above the lowest empty level, and these curves end within 1 eV of their highest point: Cl's in Tb2H5Cl (S1). So their main peak may be missing from the maxima, and a zero that one of them sets is only at half the height that it had reached.

### Cl

The curves' zero, the half height of TbH2Cl's, lies at 29.90 eV on the scale with the file's constant. The cross-sections are in Mb per atom.

| Energy (eV) | Tb2H5Cl (S1) | TbH2Cl |
| --- | --- | --- |
| -4.15 | 0.000697 | 0.000597 |
| -3.90 | 0.000828 | 0.000704 |
| -3.65 | 0.000978 | 0.000872 |
| -3.40 | 0.00115 | 0.00106 |
| -3.15 | 0.00135 | 0.00125 |
| -2.90 | 0.00159 | 0.00147 |
| -2.65 | 0.00188 | 0.00173 |
| -2.40 | 0.00227 | 0.00205 |
| -2.15 | 0.00276 | 0.00246 |
| -1.90 | 0.00348 | 0.00298 |
| -1.65 | 0.00462 | 0.00369 |
| -1.40 | 0.00658 | 0.00474 |
| -1.15 | 0.00996 | 0.0064 |
| -0.90 | 0.0155 | 0.0095 |
| -0.65 | 0.0247 | 0.0163 |
| -0.40 | 0.0404 | 0.0318 |
| -0.15 | 0.0618 | 0.0593 |
| +0.10 | 0.0808 | 0.0895 |
| +0.35 | 0.0917 | 0.103 |
| +0.60 | 0.0992 | 0.0997 |
| +0.85 | 0.11 | 0.0958 |
| +1.10 | 0.123 | 0.1 |
| +1.35 | 0.132 | 0.106 |
| +1.60 | 0.128 | 0.107 |
| +1.85 | 0.115 | 0.11 |
| +2.10 | 0.103 | 0.118 |
| +2.35 | 0.0947 | 0.121 |
| +2.60 | 0.0871 | 0.112 |
| +2.85 | 0.0804 | 0.0969 |
| +3.10 | 0.0761 | 0.0844 |
| +3.35 | 0.0724 | 0.0756 |
| +3.60 | 0.0672 | 0.0671 |
| +3.85 | 0.0621 | 0.0586 |
| +4.10 | 0.0598 | 0.0531 |
| +4.35 | 0.0617 | 0.052 |
| +4.60 | 0.0685 | 0.0555 |
| +4.85 | 0.0788 | 0.0648 |
| +5.10 | 0.0916 | 0.0803 |
| +5.35 | 0.107 | 0.1 |
| +5.60 | 0.124 | 0.12 |
| +5.85 | 0.138 | 0.136 |
| +6.10 | 0.144 | 0.143 |
| +6.35 | 0.14 | 0.145 |
| +6.60 | 0.133 | 0.143 |
| +6.85 | 0.131 | 0.14 |
| +7.10 | 0.134 | 0.133 |
| +7.35 | 0.134 | 0.123 |
| +7.60 | 0.122 | 0.112 |
| +7.85 | 0.105 | 0.105 |
| +8.10 | 0.0914 | 0.102 |
| +8.35 | 0.0865 | 0.0989 |
| +8.60 | 0.0878 | 0.098 |
| +8.85 | 0.0913 | 0.0988 |
| +9.10 | 0.0933 | 0.0973 |
| +9.35 | 0.0909 | 0.0899 |
| +9.60 | 0.0847 | 0.0779 |
| +9.85 | 0.0777 | 0.0664 |
| +10.10 | 0.0705 | 0.0596 |
| +10.35 | 0.0638 | 0.0577 |
| +10.60 | 0.0599 | 0.0592 |
| +10.85 | 0.0597 | 0.063 |
| +11.10 | 0.0622 | 0.0678 |
| +11.35 | 0.0657 | 0.0719 |
| +11.60 | 0.0696 | 0.0746 |
| +11.85 | 0.0732 | 0.0755 |
| +12.10 | 0.0754 | 0.0745 |
| +12.35 | 0.0759 | 0.0727 |
| +12.60 | 0.0752 | 0.0717 |
| +12.85 | 0.075 | 0.0723 |
| +13.10 | 0.0748 | 0.0747 |
| +13.35 | 0.0738 | 0.0768 |
| +13.60 | 0.0721 | 0.0759 |
| +13.85 | 0.0704 | 0.0732 |
| +14.10 | 0.0687 | 0.0704 |
| +14.35 | 0.0673 | 0.0675 |
| +14.60 | 0.067 | 0.0661 |
| +14.85 | 0.0673 | 0.0672 |
| +15.10 | 0.0677 | 0.069 |
| +15.35 | 0.0683 | 0.0707 |
| +15.60 | 0.0696 | 0.0733 |
| +15.85 | 0.0719 | 0.0771 |
| +16.10 | 0.0764 | 0.0814 |
| +16.35 | 0.0834 | 0.0876 |
| +16.60 | 0.0939 | 0.0988 |
| +16.85 | 0.108 | 0.115 |
| +17.10 | 0.124 | 0.129 |
| +17.35 | 0.138 | 0.14 |
| +17.60 | 0.145 | 0.145 |
| +17.85 |  | 0.143 |
| +18.10 |  | 0.135 |
| +18.35 |  | 0.127 |
| +18.60 |  | 0.121 |
| +18.85 |  | 0.118 |

| Element | Phase | Fitted shift (eV) | The fit's uncertainty (eV) | Difference of image energies (eV) |
| --- | --- | --- | --- | --- |
| Cl | Tb2H5Cl (S1) | -0.09 | 0.14 | 0.17 |

| Element | Phase | Reference | Up to five most prominent maxima, in eV (height in Mb) | Misfit to the reference (%) | Shift that aligns them (eV) |
| --- | --- | --- | --- | --- | --- |
| Cl | Tb2H5Cl (S1) | TbH2Cl | +1.4 (0.132), +6.1 (0.144), +9.1 (0.0933), +12.3 (0.0759) | 10.4 | -0.09 ± 0.17 |
| Cl | TbH2Cl | TbH2Cl | +0.4 (0.104), +2.3 (0.121), +6.3 (0.145), +13.4 (0.0769), +17.6 (0.145) | the reference |  |

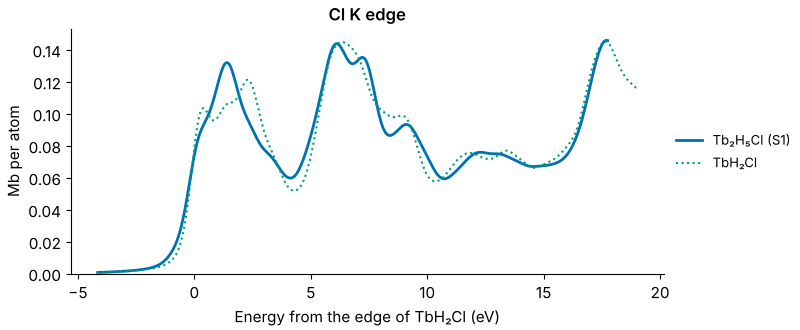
The K edges of a powder of Tb2H5Cl (S1) and of its competing phases, with a whole core hole, in r²SCAN. Lines are broadened by a Gaussian of 0.7 eV and a Lorentzian of 0.4 eV. The hole's lifetime isn't included, and would blur a heavy element's edge much more.

## Wall times

Each is the whole time from the start to the converged result. Like runs can differ several times over from one machine to another.

```
VASP, r²SCAN, ground state, a hole in Cl1's 1s and its K edge, Tb2H5Cl (S1), 144 atoms, 450 eV, 3×3×2 k-points, then 1260 bands on 3×3×2: 23.9 min on 60 virtual CPU cores (AMD EPYC)
VASP, r²SCAN, ground state, a hole in Cl1's 1s and its K edge, TbH2Cl, 56 atoms, 450 eV, 2×2×2 k-points, then 592 bands on 3×3×3: 10.9 min on 16 virtual CPU cores (AMD EPYC)
```
